# The orderings of Cs15Na3Nb2V2AsPO24 on framework F3

The nominal charges in Cs15Na3Nb2V2AsPO24 are Cs +1, Na +1, Nb +5, V +5, As +5, P +5 and O -2. This lists ways in which its elements can be arranged on one framework, each relaxed, atoms and cell together. These energies come from a learned interatomic potential, not from DFT, and are for static structures at zero pressure.

Framework F3 was taken from state S128. In its cell of 48 atoms, P, V, As and Nb share sites, which gives 180 arrangements. With the shared sites taken as alike it has space group P1, and 1 symmetry operations map the cell on itself. Symmetry leaves 180 distinct ones, and all were relaxed.

The mean cell, in Å and degrees: a 8.847, b 10.622, c 12.416, α 104.1, β 89.9, γ 114.6
Its other atoms, in fractional coordinates:
Cs 0.103 0.224 0.146
Cs 0.442 0.901 0.324
Cs 0.658 0.864 0.062
Cs 0.046 0.579 0.208
Cs 0.263 0.558 0.487
Cs 0.443 0.903 0.828
Cs 0.719 0.528 0.980
Cs 0.057 0.533 0.768
Cs 0.298 0.211 0.839
Cs 0.586 0.229 0.155
Cs 0.785 0.566 0.492
Cs 0.353 0.215 0.447
Cs 0.692 0.926 0.580
Cs 0.914 0.846 0.813
Cs 0.934 0.894 0.317
Na 0.280 0.567 0.000
Na 0.639 0.236 0.659
Na 0.057 0.202 0.622
O 0.419 0.407 0.302
O 0.251 0.002 0.203
O 0.969 0.819 0.055
O 0.395 0.017 0.622
O 0.574 0.708 0.370
O 0.929 0.385 0.348
O 0.266 0.781 0.031
O 0.409 0.564 0.152
O 0.845 0.083 0.925
O 0.467 0.594 0.871
O 0.298 0.403 0.662
O 0.711 0.559 0.218
O 0.005 0.389 0.968
O 0.244 0.017 0.982
O 0.641 0.462 0.722
O 0.655 0.230 0.904
O 0.139 0.772 0.658
O 0.700 0.221 0.475
O 0.764 0.086 0.265
O 0.877 0.217 0.748
O 0.067 0.989 0.618
O 0.562 0.677 0.670
O 0.009 0.204 0.447
O 0.151 0.813 0.446
The shared sites:
1 0.527 0.560 0.260
2 0.182 0.903 0.068
3 0.493 0.533 0.731
4 0.851 0.225 0.386
5 0.847 0.229 0.887
6 0.189 0.898 0.584

Each line gives the elements on the shared sites in that order, the space group before relaxing if it isn't P1, the number of arrangements that symmetry makes the same as this one, the relaxed volume in Å³/atom, and the energy in meV per atom above the lowest state of Cs15Na3Nb2V2AsPO24 that the search found. These are the 100 lowest of the 180, in no order.

Nb V P As V Nb, ×1, 21.30, +9.6
P Nb Nb As V V, ×1, 21.20, +8.5
P Nb V V Nb As, ×1, 21.29, +9.2
V Nb As Nb V P, ×1, 21.17, +10.2
Nb Nb V P As V, ×1, 21.25, +10.1
V P As Nb Nb V, ×1, 21.36, +10.2
As V Nb P Nb V, ×1, 21.27, +6.7
As Nb V P V Nb, ×1, 21.29, +8.7
P As Nb V Nb V, ×1, 21.27, +7.5
P V V As Nb Nb, ×1, 21.29, +5.3
As Nb V V P Nb, ×1, 21.27, +9.2
P V V Nb As Nb, ×1, 21.28, +9.2
As V P Nb Nb V, ×1, 21.37, +9.9
V V Nb P Nb As, ×1, 21.27, +7.3
V As Nb P V Nb, ×1, 21.26, +8.8
P V As V Nb Nb, ×1, 21.30, +6.1
V Nb P V As Nb, ×1, 21.30, +9.1
Nb As V P Nb V, ×1, 21.28, +9.5
V P Nb V Nb As, ×1, 21.30, +9.7
Nb Nb As V P V, ×1, 21.25, +9.5
Nb V P V As Nb, ×1, 21.30, +9.4
P Nb Nb V As V, ×1, 21.19, +8.1
P V As Nb V Nb, ×1, 21.30, +9.3
Nb Nb V As P V, ×1, 21.27, +10.0
V Nb P As V Nb, ×1, 21.30, +9.0
V As P V Nb Nb, ×1, 21.31, +8.4
As P Nb V Nb V, ×1, 21.30, +9.4
Nb Nb As P V V, ×1, 21.26, +9.5
As V V P Nb Nb, ×1, 21.29, +6.3
V Nb As P Nb V, ×1, 21.30, +7.4
P Nb V As V Nb, ×1, 21.27, +7.9
Nb V P V Nb As, ×1, 21.27, +10.0
Nb P As V Nb V, ×1, 21.31, +9.7
V Nb Nb V P As, ×1, 21.25, +9.7
P As V V Nb Nb, ×1, 21.28, +6.8
P V Nb As Nb V, ×1, 21.28, +6.1
Nb Nb As V V P, ×1, 21.16, +8.8
As Nb Nb P V V, ×1, 21.29, +9.5
P V Nb Nb As V, ×1, 21.25, +9.9
P Nb As V V Nb, ×1, 21.27, +8.6
As Nb Nb V P V, ×1, 21.20, +10.3
Nb P V As Nb V, ×1, 21.32, +10.0
Nb Nb V As V P, ×1, 21.20, +9.6
Nb V As Nb P V, ×1, 21.31, +9.8
V P Nb As V Nb, ×1, 21.29, +9.8
V V P Nb As Nb, ×1, 21.34, +9.9
P Nb V V As Nb, ×1, 21.23, +8.2
As Nb P V Nb V, ×1, 21.32, +9.1
V Nb P V Nb As, ×1, 21.30, +9.9
Nb Nb V V As P, ×1, 21.18, +8.8
Nb V As P Nb V, ×1, 21.27, +8.1
V V Nb P As Nb, ×1, 21.27, +7.8
P As V Nb V Nb, ×1, 21.27, +9.8
P V V Nb Nb As, ×1, 21.32, +9.5
V V P As Nb Nb, ×1, 21.32, +7.0
As P V V Nb Nb, ×1, 21.30, +9.0
P Nb V Nb As V, ×1, 21.25, +10.3
V As V P Nb Nb, ×1, 21.28, +7.0
V Nb As V P Nb, ×1, 21.28, +9.8
P Nb As V Nb V, ×1, 21.32, +7.9
Nb V V P As Nb, ×1, 21.30, +9.4
V Nb Nb V As P, ×1, 21.20, +9.6
P V Nb As V Nb, ×1, 21.25, +7.3
Nb Nb P As V V, ×1, 21.26, +9.9
V Nb V As P Nb, ×1, 21.31, +9.5
Nb As P V Nb V, ×1, 21.29, +10.0
P Nb V As Nb V, ×1, 21.32, +7.0
P Nb Nb V V As, ×1, 21.20, +9.3
V Nb As P V Nb, ×1, 21.28, +8.3
P As V Nb Nb V, ×1, 21.32, +9.0
V Nb V P As Nb, ×1, 21.27, +8.3
Nb V As P V Nb, ×1, 21.29, +9.0
Nb V As V P Nb, ×1, 21.31, +9.8
As Nb P V V Nb, ×1, 21.29, +9.7
Nb As Nb P V V, ×1, 21.27, +10.2
P V Nb V As Nb, ×1, 21.22, +7.9
Nb Nb P V As V, ×1, 21.24, +9.5
V Nb Nb As V P, ×1, 21.21, +9.8
V P Nb As Nb V, ×1, 21.30, +8.4
As V Nb V P Nb, ×1, 21.25, +9.4
Nb V P Nb As V, ×1, 21.30, +9.6
V As Nb P Nb V, ×1, 21.27, +7.1
V Nb V P Nb As, ×1, 21.27, +8.8
P As Nb V V Nb, ×1, 21.23, +8.5
P V Nb V Nb As, ×1, 21.27, +7.9
V Nb Nb As P V, ×1, 21.23, +10.1
Nb V Nb P As V, ×1, 21.28, +10.3
V V As P Nb Nb, ×1, 21.29, +5.9
As Nb V P Nb V, ×1, 21.30, +7.8
As V Nb P V Nb, ×1, 21.27, +8.2
Nb V P As Nb V, ×1, 21.29, +8.9
V Nb Nb P As V, ×1, 21.27, +8.7
Nb V Nb As P V, ×1, 21.29, +10.3
V Nb P As Nb V, ×1, 21.32, +8.3
V P As V Nb Nb, ×1, 21.31, +8.5
P V As Nb Nb V, ×1, 21.34, +8.5
V V Nb As Nb P, ×1, 21.31, +9.9
As V P V Nb Nb, ×1, 21.32, +7.8
V P V As Nb Nb, ×1, 21.31, +8.1
Nb V V P Nb As, ×1, 21.27, +9.7

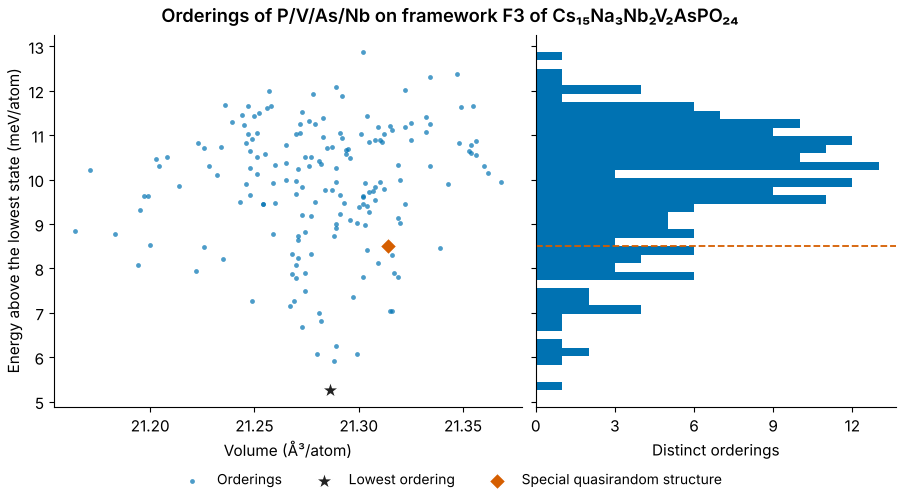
The 180 distinct orderings of P/V/As/Nb in the 48-atom cell of framework F3 lie from +5.3 to +12.9 meV/atom once relaxed. The special quasirandom structure lies at +8.5. The mean over all arrangements is +9.8.
